# Absorption with the atoms in motion: ErAs3O9, polymorph S2

The nominal charges in ErAs3O9 are Er +3, As +5 and O -2.

## Absorption with the atoms in motion, of ErAs3O9 in polymorph S2

Structure: S2 (P-3m1), 26 atoms

Displacing a supercell's atoms lets light drive transitions that the static crystal forbids, by momentum or by symmetry, and it shifts and smears the allowed ones. So the independent-particle spectrum of the main supercell of 156 atoms, from the calculation of the gap against temperature, is compared at rest and as displaced for 300 K. Each is VASP's, in r²SCAN+rVV10 at the held density, on a 2×2×2 mesh of 4 distinct wave vectors, with Gaussians of 0.1 eV. It is used up to 8.23 eV, within which the empty bands cover every transition. The density comes from one wave vector and the mesh need not have the crystal's symmetry, so directions that should be alike can differ a little.

### At rest

The least gap on the mesh is 4.2288 eV. VASP printed these diagonal components:

```
  frequency dependent IMAGINARY DIELECTRIC FUNCTION (independent particle, no local field effects) density-density
     E(ev)      X         Y         Z
    3.000000    0.000000    0.000000    0.000000
    3.100000    0.000000    0.000000    0.000000
    3.200000    0.000000    0.000000    0.000000
    3.300000    0.000000    0.000000    0.000000
    3.400000    0.000000    0.000000    0.000000
    3.500000    0.000000    0.000000    0.000000
    3.600000    0.000000    0.000000    0.000000
    3.700000    0.000000    0.000000    0.000000
    3.800000    0.000000    0.000000    0.000000
    3.900000    0.000000    0.000000    0.000000
    4.000000    0.000000    0.000000    0.000000
    4.100000    0.000000    0.000000    0.000000
    4.200000    0.000005    0.000005    0.000052
    4.300000    0.000107    0.000103    0.004542
    4.400000    0.000728    0.000717    0.057924
    4.500000    0.010225    0.010215    0.177689
    4.600000    0.056760    0.056735    0.274759
    4.700000    0.306483    0.306311    0.121422
    4.800000    0.770619    0.770762    0.234359
    4.900000    0.861286    0.861652    0.599558
    5.000000    0.484412    0.485000    0.600574
    5.100000    0.835986    0.836743    0.762516
    5.200000    1.163998    1.164281    0.513812
    5.300000    1.263928    1.264448    0.517921
    5.400000    1.837423    1.838534    0.864778
    5.500000    1.754904    1.755715    0.949286
    5.600000    1.557683    1.558081    1.773459
    5.700000    1.799068    1.799948    1.880332
    5.800000    2.380119    2.382035    1.568916
    5.900000    2.964849    2.964354    1.848784
    6.000000    2.329487    2.327930    2.294910
    6.100000    2.023500    2.022882    2.220735
    6.200000    2.608057    2.607258    1.823764
    6.300000    3.113220    3.112674    1.992995
    6.400000    2.913719    2.912797    2.323258
    6.500000    2.310683    2.310232    2.009687
    6.600000    1.944868    1.945658    1.469014
    6.700000    1.695318    1.695974    1.059054
    6.800000    1.642195    1.642028    0.965944
    6.900000    1.823228    1.822894    1.041083
    7.000000    1.840523    1.840268    1.094670
    7.100000    1.724045    1.724454    1.141328
    7.200000    1.636950    1.637686    1.156617
    7.300000    1.747484    1.748148    1.208058
    7.400000    1.704290    1.703764    1.660134
    7.500000    1.792405    1.791461    2.285005
    7.600000    1.966571    1.966799    2.919913
    7.700000    1.919708    1.920507    3.052423
    7.800000    1.867110    1.867059    3.151287
    7.900000    1.895357    1.895032    3.194077
    8.000000    2.300486    2.300051    2.399569
    8.100000    2.970933    2.970318    2.176581
    8.200000    3.033117    3.033448    2.089019
```

### At 300 K, pattern 1, forward

The least gap on the mesh is 3.5155 eV. VASP printed these diagonal components:

```
  frequency dependent IMAGINARY DIELECTRIC FUNCTION (independent particle, no local field effects) density-density
     E(ev)      X         Y         Z
    3.000000    0.000000    0.000000    0.000000
    3.100000    0.000000    0.000000    0.000000
    3.200000    0.000000    0.000000    0.000000
    3.300000    0.000009    0.000002    0.000019
    3.400000    0.000421    0.000228    0.000730
    3.500000    0.003638    0.004198    0.004758
    3.600000    0.009423    0.014291    0.008902
    3.700000    0.018015    0.015277    0.021890
    3.800000    0.042419    0.029965    0.034119
    3.900000    0.074362    0.051742    0.034164
    4.000000    0.124201    0.085066    0.062833
    4.100000    0.175333    0.131499    0.129210
    4.200000    0.292095    0.279697    0.216802
    4.300000    0.468572    0.463052    0.260301
    4.400000    0.729528    0.598453    0.294225
    4.500000    0.880071    0.673358    0.349798
    4.600000    0.879995    0.782984    0.416470
    4.700000    0.910409    1.047807    0.493481
    4.800000    1.077914    1.124909    0.601471
    4.900000    1.300353    1.173774    0.752720
    5.000000    1.361153    1.324147    0.912518
    5.100000    1.342952    1.476536    1.001455
    5.200000    1.440584    1.460264    1.103739
    5.300000    1.577351    1.573161    1.253601
    5.400000    1.660274    1.765888    1.356987
    5.500000    1.813367    1.923336    1.398978
    5.600000    1.954553    2.037742    1.403695
    5.700000    2.037983    2.063558    1.457403
    5.800000    2.080021    2.102332    1.551446
    5.900000    2.045551    2.193171    1.589047
    6.000000    2.143612    2.257642    1.600339
    6.100000    2.224676    2.231321    1.675140
    6.200000    2.174591    2.127731    1.707914
    6.300000    2.142553    2.094091    1.758783
    6.400000    2.131112    2.112864    1.732597
    6.500000    2.107302    2.079828    1.685038
    6.600000    2.095087    2.041613    1.613379
    6.700000    2.043997    1.936041    1.479934
    6.800000    1.930340    1.869672    1.502614
    6.900000    1.837199    1.793056    1.529278
    7.000000    1.806340    1.761863    1.640759
    7.100000    1.882424    1.756877    1.770841
    7.200000    1.970995    1.775204    1.863876
    7.300000    2.037041    1.922298    1.994748
    7.400000    2.104768    1.991452    2.163306
    7.500000    2.171860    2.045130    2.321872
    7.600000    2.229453    2.172268    2.435753
    7.700000    2.303048    2.212249    2.499837
    7.800000    2.334217    2.285367    2.647142
    7.900000    2.462948    2.432468    2.751298
    8.000000    2.645656    2.585511    2.667185
    8.100000    2.752603    2.630361    2.548941
    8.200000    2.788679    2.728462    2.540058
```

### At 300 K, pattern 1, reversed

The least gap on the mesh is 3.6243 eV. VASP printed these diagonal components:

```
  frequency dependent IMAGINARY DIELECTRIC FUNCTION (independent particle, no local field effects) density-density
     E(ev)      X         Y         Z
    3.000000    0.000000    0.000000    0.000000
    3.100000    0.000000    0.000000    0.000000
    3.200000    0.000000    0.000000    0.000000
    3.300000    0.000000    0.000000    0.000000
    3.400000    0.000114    0.000001    0.000001
    3.500000    0.004462    0.000058    0.000032
    3.600000    0.024607    0.000690    0.000337
    3.700000    0.026293    0.004866    0.003217
    3.800000    0.021202    0.012908    0.016794
    3.900000    0.032213    0.021680    0.040424
    4.000000    0.073302    0.044767    0.065778
    4.100000    0.114214    0.067543    0.097968
    4.200000    0.160228    0.116548    0.135155
    4.300000    0.235464    0.218980    0.202883
    4.400000    0.320702    0.345957    0.263268
    4.500000    0.527061    0.517540    0.340409
    4.600000    0.840523    0.679777    0.422950
    4.700000    0.937721    0.678694    0.489992
    4.800000    0.963863    0.776579    0.541444
    4.900000    1.132886    0.890651    0.612966
    5.000000    1.408537    1.121963    0.762291
    5.100000    1.504032    1.312580    0.890757
    5.200000    1.614994    1.407606    0.987556
    5.300000    1.741699    1.610532    1.084269
    5.400000    1.875200    1.871692    1.244366
    5.500000    1.978025    2.027303    1.448173
    5.600000    1.988537    2.104174    1.541016
    5.700000    2.032562    2.258094    1.570483
    5.800000    2.084006    2.343504    1.631764
    5.900000    2.159446    2.299669    1.632007
    6.000000    2.158531    2.300473    1.658457
    6.100000    2.181187    2.280495    1.695622
    6.200000    2.228997    2.168159    1.629979
    6.300000    2.201447    2.081197    1.584666
    6.400000    2.110776    2.015127    1.539064
    6.500000    2.031356    2.030515    1.536686
    6.600000    1.944431    2.064471    1.549080
    6.700000    1.843823    2.008173    1.494489
    6.800000    1.767552    1.890100    1.458451
    6.900000    1.755480    1.860525    1.484078
    7.000000    1.721954    1.889693    1.547124
    7.100000    1.669673    1.834014    1.670658
    7.200000    1.699813    1.862322    1.784063
    7.300000    1.782786    1.899091    1.910192
    7.400000    1.829860    2.028586    2.028660
    7.500000    1.893120    2.159863    2.140378
    7.600000    1.994478    2.189975    2.281375
    7.700000    2.185185    2.249284    2.391321
    7.800000    2.316962    2.346146    2.509622
    7.900000    2.448460    2.542162    2.659975
    8.000000    2.632056    2.670379    2.719102
    8.100000    2.809128    2.729053    2.716310
    8.200000    2.943255    2.837242    2.699029
```

### At 300 K, pattern 2, forward

The least gap on the mesh is 3.6562 eV. VASP printed these diagonal components:

```
  frequency dependent IMAGINARY DIELECTRIC FUNCTION (independent particle, no local field effects) density-density
     E(ev)      X         Y         Z
    3.000000    0.000000    0.000000    0.000000
    3.100000    0.000000    0.000000    0.000000
    3.200000    0.000000    0.000000    0.000000
    3.300000    0.000000    0.000000    0.000000
    3.400000    0.000002    0.000001    0.000000
    3.500000    0.000184    0.000106    0.000009
    3.600000    0.002372    0.001318    0.000182
    3.700000    0.008026    0.003512    0.002301
    3.800000    0.024086    0.012918    0.013941
    3.900000    0.042503    0.030827    0.035183
    4.000000    0.074326    0.069941    0.070214
    4.100000    0.112527    0.179482    0.124025
    4.200000    0.187191    0.287668    0.170047
    4.300000    0.408995    0.402210    0.209185
    4.400000    0.534990    0.554082    0.284511
    4.500000    0.558900    0.764847    0.397682
    4.600000    0.727399    0.908849    0.519251
    4.700000    0.810740    0.952797    0.571810
    4.800000    0.832588    0.922476    0.648765
    4.900000    0.997451    1.026948    0.788322
    5.000000    1.261804    1.237039    0.855414
    5.100000    1.442070    1.444012    0.891772
    5.200000    1.542519    1.672563    1.025560
    5.300000    1.680361    1.817708    1.198853
    5.400000    1.833029    1.960856    1.363987
    5.500000    2.002419    2.069394    1.482991
    5.600000    2.161865    2.207694    1.566598
    5.700000    2.282661    2.317374    1.683028
    5.800000    2.320434    2.292889    1.721583
    5.900000    2.328776    2.219547    1.775963
    6.000000    2.348002    2.189952    1.806814
    6.100000    2.344728    2.295382    1.787863
    6.200000    2.299823    2.326383    1.749149
    6.300000    2.230705    2.258682    1.691108
    6.400000    2.124157    2.154445    1.588070
    6.500000    2.043132    1.996301    1.505289
    6.600000    2.020487    1.914665    1.439245
    6.700000    1.966218    1.847167    1.360842
    6.800000    1.912151    1.779815    1.330478
    6.900000    1.845439    1.734984    1.407183
    7.000000    1.799481    1.727569    1.528009
    7.100000    1.765369    1.763222    1.643618
    7.200000    1.787166    1.787903    1.822416
    7.300000    1.880822    1.787240    1.968057
    7.400000    1.958644    1.830450    2.133509
    7.500000    2.036968    1.915340    2.323678
    7.600000    2.118290    1.968829    2.496755
    7.700000    2.262674    2.092552    2.655656
    7.800000    2.417219    2.266440    2.715857
    7.900000    2.503846    2.394188    2.659040
    8.000000    2.552580    2.572877    2.607192
    8.100000    2.632803    2.780922    2.665436
    8.200000    2.754961    2.845073    2.728155
```

### At 300 K, pattern 2, reversed

The least gap on the mesh is 3.7352 eV. VASP printed these diagonal components:

```
  frequency dependent IMAGINARY DIELECTRIC FUNCTION (independent particle, no local field effects) density-density
     E(ev)      X         Y         Z
    3.000000    0.000000    0.000000    0.000000
    3.100000    0.000000    0.000000    0.000000
    3.200000    0.000000    0.000000    0.000000
    3.300000    0.000000    0.000000    0.000000
    3.400000    0.000000    0.000000    0.000000
    3.500000    0.000002    0.000003    0.000002
    3.600000    0.000158    0.000238    0.000135
    3.700000    0.002055    0.002634    0.002051
    3.800000    0.005807    0.006035    0.009452
    3.900000    0.022559    0.014372    0.031353
    4.000000    0.072462    0.033199    0.044979
    4.100000    0.089047    0.049538    0.045463
    4.200000    0.110828    0.085477    0.068497
    4.300000    0.177163    0.209110    0.127104
    4.400000    0.215783    0.379055    0.208928
    4.500000    0.323032    0.461864    0.282280
    4.600000    0.502863    0.563991    0.388067
    4.700000    0.725707    0.650893    0.459730
    4.800000    0.882338    0.751323    0.525854
    4.900000    0.973401    0.878692    0.615750
    5.000000    1.181778    1.007904    0.700685
    5.100000    1.396595    1.140425    0.800514
    5.200000    1.657590    1.337705    1.011787
    5.300000    1.865068    1.579046    1.175209
    5.400000    1.944804    1.714076    1.310227
    5.500000    2.045209    1.811910    1.360938
    5.600000    2.137273    1.991014    1.432192
    5.700000    2.151540    2.162005    1.553631
    5.800000    2.190817    2.273169    1.639946
    5.900000    2.186596    2.392613    1.668363
    6.000000    2.223878    2.411434    1.706288
    6.100000    2.294153    2.401195    1.733717
    6.200000    2.195547    2.361063    1.716854
    6.300000    2.156701    2.327969    1.687008
    6.400000    2.136957    2.199893    1.657934
    6.500000    2.050417    2.070269    1.639890
    6.600000    1.994568    2.044443    1.638078
    6.700000    2.000837    2.002595    1.592729
    6.800000    1.943877    1.925302    1.514331
    6.900000    1.904796    1.889770    1.476562
    7.000000    1.878307    1.865148    1.541291
    7.100000    1.813864    1.891497    1.649096
    7.200000    1.828767    1.927992    1.810734
    7.300000    1.893374    1.967394    2.024321
    7.400000    1.963443    2.043516    2.182576
    7.500000    2.072022    2.080645    2.389264
    7.600000    2.180868    2.133818    2.537967
    7.700000    2.251263    2.227186    2.509401
    7.800000    2.259467    2.318302    2.504938
    7.900000    2.320518    2.409513    2.497098
    8.000000    2.506683    2.515934    2.457873
    8.100000    2.571803    2.522651    2.499202
    8.200000    2.604974    2.573483    2.579876
```

### The onset and the weight

VASP's data file has the same curves more finely. Averaged over the three directions, over steps of 0.02 eV, and over each pair of arrangements, they are:

```
E (eV), at rest, pattern 1, pattern 2
3.36 0.0000 0.0001 0.0000
3.38 0.0000 0.0001 0.0000
3.40 0.0000 0.0002 0.0000
3.42 0.0000 0.0005 0.0000
3.44 0.0000 0.0008 0.0000
3.46 0.0000 0.0012 0.0000
3.48 0.0000 0.0019 0.0000
3.50 0.0000 0.0029 0.0000
3.52 0.0000 0.0040 0.0001
3.54 0.0000 0.0054 0.0002
3.56 0.0000 0.0069 0.0003
3.58 0.0000 0.0083 0.0005
3.60 0.0000 0.0097 0.0007
3.62 0.0000 0.0109 0.0010
3.64 0.0000 0.0118 0.0015
3.66 0.0000 0.0127 0.0020
3.68 0.0000 0.0137 0.0026
3.70 0.0000 0.0150 0.0034
3.72 0.0000 0.0166 0.0045
3.74 0.0000 0.0187 0.0059
3.76 0.0000 0.0211 0.0076
3.78 0.0000 0.0236 0.0097
3.80 0.0000 0.0262 0.0121
3.82 0.0000 0.0288 0.0148
3.84 0.0000 0.0315 0.0179
3.86 0.0000 0.0345 0.0213
3.88 0.0000 0.0380 0.0252
3.90 0.0000 0.0425 0.0295
3.92 0.0000 0.0480 0.0344
3.94 0.0000 0.0543 0.0400
3.96 0.0000 0.0613 0.0464
3.98 0.0000 0.0686 0.0534
4.00 0.0000 0.0760 0.0609
4.02 0.0000 0.0834 0.0686
4.04 0.0000 0.0911 0.0764
4.06 0.0000 0.0994 0.0842
4.08 0.0000 0.1087 0.0920
4.10 0.0000 0.1194 0.1000
4.12 0.0000 0.1318 0.1084
4.14 0.0000 0.1461 0.1173
4.16 0.0000 0.1623 0.1272
4.18 0.0000 0.1804 0.1384
4.20 0.0000 0.2002 0.1518
4.22 0.0000 0.2211 0.1677
4.24 0.0001 0.2426 0.1865
4.26 0.0004 0.2645 0.2080
4.28 0.0008 0.2863 0.2313
4.30 0.0016 0.3082 0.2556
4.32 0.0031 0.3304 0.2797
4.34 0.0054 0.3532 0.3027
4.36 0.0090 0.3767 0.3243
4.38 0.0138 0.4008 0.3442
4.40 0.0198 0.4254 0.3629
4.42 0.0271 0.4500 0.3810
4.44 0.0352 0.4744 0.3994
4.46 0.0443 0.4988 0.4192
4.48 0.0545 0.5232 0.4409
4.50 0.0661 0.5481 0.4649
4.52 0.0791 0.5733 0.4910
4.54 0.0931 0.5988 0.5187
4.56 0.1068 0.6239 0.5471
4.58 0.1191 0.6480 0.5750
4.60 0.1294 0.6703 0.6016
4.62 0.1390 0.6907 0.6259
4.64 0.1512 0.7092 0.6474
4.66 0.1704 0.7265 0.6658
4.68 0.2011 0.7432 0.6816
4.70 0.2456 0.7597 0.6952
4.72 0.3034 0.7764 0.7076
4.74 0.3712 0.7935 0.7196
4.76 0.4445 0.8109 0.7320
4.78 0.5190 0.8289 0.7455
4.80 0.5916 0.8478 0.7607
4.82 0.6596 0.8683 0.7783
4.84 0.7186 0.8911 0.7988
4.86 0.7620 0.9167 0.8227
4.88 0.7818 0.9455 0.8500
4.90 0.7723 0.9774 0.8802
4.92 0.7334 1.0117 0.9126
4.94 0.6735 1.0473 0.9459
4.96 0.6075 1.0829 0.9788
4.98 0.5532 1.1169 1.0106
5.00 0.5256 1.1482 1.0407
5.02 0.5330 1.1760 1.0693
5.04 0.5751 1.2001 1.0971
5.06 0.6442 1.2207 1.1251
5.08 0.7276 1.2386 1.1545
5.10 0.8109 1.2547 1.1861
5.12 0.8817 1.2696 1.2203
5.14 0.9312 1.2844 1.2570
5.16 0.9561 1.2999 1.2956
5.18 0.9590 1.3168 1.3352
5.20 0.9471 1.3360 1.3746
5.22 0.9311 1.3580 1.4131
5.24 0.9222 1.3833 1.4503
5.26 0.9297 1.4114 1.4859
5.28 0.9603 1.4418 1.5200
5.30 1.0170 1.4735 1.5526
5.32 1.0991 1.5055 1.5835
5.34 1.2011 1.5372 1.6126
5.36 1.3135 1.5684 1.6396
5.38 1.4221 1.5990 1.6646
5.40 1.5115 1.6290 1.6877
5.42 1.5685 1.6585 1.7095
5.44 1.5868 1.6873 1.7305
5.46 1.5697 1.7151 1.7516
5.48 1.5303 1.7411 1.7732
5.50 1.4877 1.7647 1.7955
5.52 1.4604 1.7851 1.8187
5.54 1.4616 1.8021 1.8425
5.56 1.4951 1.8160 1.8667
5.58 1.5552 1.8276 1.8913
5.60 1.6297 1.8383 1.9161
5.62 1.7034 1.8492 1.9409
5.64 1.7634 1.8612 1.9650
5.66 1.8023 1.8744 1.9877
5.68 1.8206 1.8887 2.0078
5.70 1.8265 1.9033 2.0248
5.72 1.8340 1.9178 2.0386
5.74 1.8583 1.9316 2.0495
5.76 1.9113 1.9443 2.0584
5.78 1.9973 1.9557 2.0661
5.80 2.1113 1.9654 2.0731
5.82 2.2403 1.9731 2.0795
5.84 2.3670 1.9787 2.0851
5.86 2.4747 1.9824 2.0897
5.88 2.5512 1.9847 2.0930
5.90 2.5903 1.9865 2.0953
5.92 2.5913 1.9891 2.0972
5.94 2.5576 1.9934 2.0994
5.96 2.4947 2.0001 2.1029
5.98 2.4112 2.0092 2.1079
6.00 2.3176 2.0199 2.1145
6.02 2.2269 2.0307 2.1221
6.04 2.1519 2.0402 2.1299
6.06 2.1024 2.0467 2.1366
6.08 2.0825 2.0493 2.1411
6.10 2.0904 2.0478 2.1426
6.12 2.1197 2.0426 2.1407
6.14 2.1634 2.0346 2.1356
6.16 2.2165 2.0251 2.1279
6.18 2.2775 2.0153 2.1184
6.20 2.3469 2.0063 2.1081
6.22 2.4250 1.9986 2.0979
6.24 2.5093 1.9924 2.0881
6.26 2.5943 1.9871 2.0786
6.28 2.6731 1.9822 2.0690
6.30 2.7384 1.9771 2.0586
6.32 2.7847 1.9712 2.0466
6.34 2.8076 1.9644 2.0325
6.36 2.8042 1.9568 2.0160
6.38 2.7731 1.9486 1.9972
6.40 2.7151 1.9403 1.9769
6.42 2.6338 1.9324 1.9558
6.44 2.5353 1.9253 1.9352
6.46 2.4272 1.9195 1.9159
6.48 2.3170 1.9151 1.8988
6.50 2.2107 1.9118 1.8844
6.52 2.1122 1.9092 1.8726
6.54 2.0225 1.9062 1.8631
6.56 1.9402 1.9018 1.8553
6.58 1.8625 1.8947 1.8485
6.60 1.7866 1.8845 1.8419
6.62 1.7119 1.8710 1.8348
6.64 1.6404 1.8549 1.8268
6.66 1.5762 1.8371 1.8175
6.68 1.5235 1.8189 1.8069
6.70 1.4843 1.8011 1.7950
6.72 1.4574 1.7847 1.7823
6.74 1.4395 1.7699 1.7693
6.76 1.4272 1.7569 1.7566
6.78 1.4192 1.7459 1.7448
6.80 1.4173 1.7366 1.7344
6.82 1.4251 1.7288 1.7258
6.84 1.4455 1.7223 1.7189
6.86 1.4785 1.7169 1.7140
6.88 1.5199 1.7128 1.7110
6.90 1.5619 1.7101 1.7099
6.92 1.5959 1.7092 1.7105
6.94 1.6155 1.7106 1.7126
6.96 1.6189 1.7144 1.7156
6.98 1.6089 1.7204 1.7193
7.00 1.5918 1.7280 1.7233
7.02 1.5743 1.7362 1.7276
7.04 1.5603 1.7440 1.7324
7.06 1.5502 1.7511 1.7382
7.08 1.5411 1.7576 1.7455
7.10 1.5297 1.7642 1.7546
7.12 1.5145 1.7719 1.7657
7.14 1.4975 1.7817 1.7789
7.16 1.4829 1.7941 1.7937
7.18 1.4755 1.8091 1.8101
7.20 1.4777 1.8261 1.8275
7.22 1.4890 1.8447 1.8459
7.24 1.5064 1.8641 1.8646
7.26 1.5266 1.8840 1.8835
7.28 1.5472 1.9041 1.9020
7.30 1.5680 1.9244 1.9202
7.32 1.5896 1.9446 1.9383
7.34 1.6128 1.9648 1.9567
7.36 1.6374 1.9849 1.9760
7.38 1.6628 2.0048 1.9967
7.40 1.6896 2.0244 2.0188
7.42 1.7205 2.0439 2.0421
7.44 1.7597 2.0633 2.0660
7.46 1.8116 2.0827 2.0900
7.48 1.8780 2.1023 2.1135
7.50 1.9567 2.1220 2.1363
7.52 2.0412 2.1417 2.1581
7.54 2.1229 2.1611 2.1792
7.56 2.1936 2.1802 2.1997
7.58 2.2477 2.1988 2.2197
7.60 2.2834 2.2172 2.2394
7.62 2.3022 2.2354 2.2588
7.64 2.3083 2.2534 2.2777
7.66 2.3067 2.2713 2.2964
7.68 2.3021 2.2891 2.3149
7.70 2.2977 2.3068 2.3331
7.72 2.2949 2.3248 2.3511
7.74 2.2939 2.3433 2.3685
7.76 2.2940 2.3628 2.3851
7.78 2.2944 2.3838 2.4002
7.80 2.2952 2.4067 2.4136
7.82 2.2975 2.4318 2.4253
7.84 2.3022 2.4591 2.4356
7.86 2.3096 2.4885 2.4450
7.88 2.3191 2.5190 2.4542
7.90 2.3279 2.5495 2.4641
7.92 2.3332 2.5781 2.4753
7.94 2.3329 2.6035 2.4882
7.96 2.3285 2.6246 2.5029
7.98 2.3259 2.6409 2.5189
8.00 2.3348 2.6531 2.5355
8.02 2.3652 2.6624 2.5521
8.04 2.4234 2.6703 2.5681
8.06 2.5075 2.6782 2.5834
8.08 2.6070 2.6873 2.5980
8.10 2.7047 2.6978 2.6121
8.12 2.7823 2.7096 2.6260
8.14 2.8256 2.7220 2.6396
8.16 2.8277 2.7343 2.6532
8.18 2.7893 2.7457 2.6670
8.20 2.7170 2.7560 2.6811
```

Each is summed from zero, a row standing for 0.01 eV on either side, and the table gives the photon energy by which the area reaches each value. Areas are used since the mesh leaves spikes in the curve itself.

| Area under ε₂ from zero (eV) | Reached at rest by (eV) | At 300 K, pattern 1 (eV) | At 300 K, pattern 2 (eV) | Shift (meV) |
| --- | --- | --- | --- | --- |
| 0.01 | 4.559 | 3.953 | 4.039 | −563 ± 43 |
| 0.03 | 4.692 | 4.153 | 4.215 | −508 ± 31 |
| 0.1 | 4.841 | 4.399 | 4.455 | −414 ± 28 |
| 0.3 | 5.132 | 4.724 | 4.785 | −377 ± 30 |
| 1 | 5.663 | 5.334 | 5.378 | −307 ± 22 |
| 3 | 6.517 | 6.382 | 6.373 | −140 ± 4 |

The area in each window, in eV, shows how the motion changes the absorption there.

| Window (eV) | At rest | At 300 K |
| --- | --- | --- |
| 3.0 to 3.5 | 0.0000 | 0.0001 ± 0.0001 |
| 3.5 to 4.0 | 0.0000 | 0.0102 ± 0.0029 |
| 4.0 to 4.5 | 0.0050 | 0.1242 ± 0.0116 |
| 4.5 to 5.0 | 0.2044 | 0.3895 ± 0.0206 |
| 5.0 to 5.5 | 0.5307 | 0.7187 ± 0.0035 |
| 5.5 to 6.0 | 1.0082 | 0.9830 ± 0.0240 |
| 6.0 to 6.5 | 1.2156 | 1.0119 ± 0.0175 |
| 6.5 to 7.0 | 0.8118 | 0.8913 ± 0.0035 |
| 7.0 to 7.5 | 0.7995 | 0.9452 ± 0.0008 |
| 7.5 to 8.0 | 1.1380 | 1.1830 ± 0.0042 |

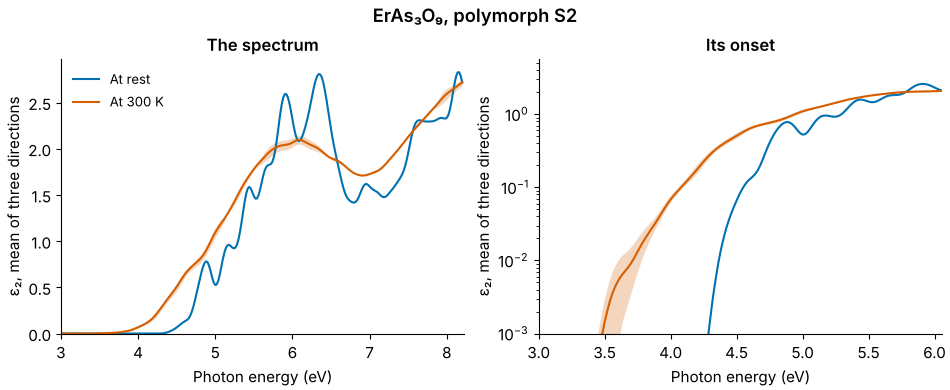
The imaginary part of the permittivity in a supercell of 156 atoms, at rest and displaced as at 300 K, on a linear and a logarithmic scale. The shading spans the two pairs of arrangements. Both curves have the same Gaussian smearing of 0.1 eV.

### Limits

The mesh's least gap at rest is 4.23 eV, against 4.07 eV at the wave vectors where the gap's shift is followed. A mesh this coarse can leave false peaks in either curve, and no finer one was tried.

The smallest areas can follow the smearing's tail and each arrangement's outermost levels, whose least gaps on the mesh are 3.52, 3.62, 3.66 and 3.74 eV. Those depend on the supercell's size, so these shifts aren't the gap's.

Electrons and holes don't interact, the gap is that of r²SCAN+rVV10, and spin–orbit coupling, thermal expansion and polar waves longer than the supercell are left out.

The bars are half the difference between two pairs of arrangements, and at least one in the last digit. They cover sampling alone, and two pairs can agree by chance.

The displacements are those of PET-MAD's harmonic phonons, and DFT's restoring work on them is 1.07 times the harmonic one.

### Wall time and hardware

VASP, r²SCAN+rVV10, self-consistent density and optical spectrum of a supercell of 156 atoms: a median of 61 min of wall time each (48 to 112 over 5 runs, to the nearest minute), on 60 virtual x86-64 CPUs of shared hosts, with one rank on each or on every other one
